# Powder patterns and thermal motion: TlPd2Cl5, polymorph S1

DFT here is VASP in r²SCAN+rVV10.

The nominal charges in TlPd2Cl5 are Tl +1, Pd +2 and Cl -1.

The phonons here are calculated in the learned interatomic potential that was used for the structure search.

A powder pattern is how a laboratory would recognise the phase. The lines' places follow from the cell by Bragg's law, λ = 2d sin θ, and their strengths from the structure factor F = Σ f·exp(−2π² g·U·g)·exp(2πi g·r), summed over the atoms. Here g is the reciprocal vector of length 1/d, r an atom's place, U its tensor of mean square displacements, and f its scattering strength. For X-rays f starts at the atomic number and falls with sin θ/λ, and for neutrons it's a fixed length, which doesn't grow with the atomic number. Both come from standard tables for neutral, natural atoms. The wavelength is set to λ = 1.5406 Å (copper Kα₁) throughout.

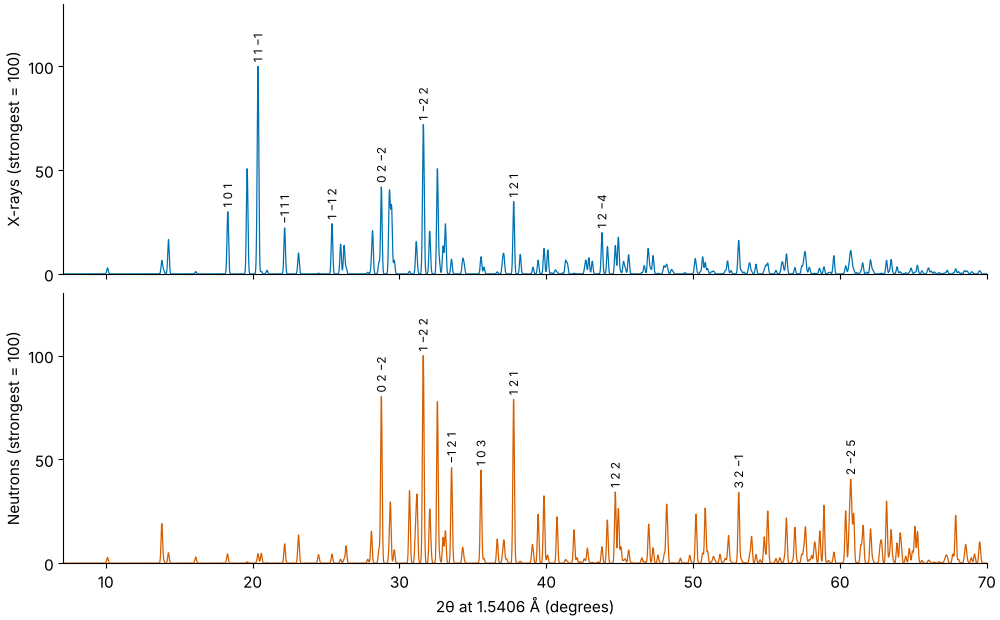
The calculated powder pattern of S1, for X-rays (top) and neutrons (bottom). Lines are given a full width of 0.12°, and some strong peaks are labelled, in the conventional cell of S1, by the reflection that adds the most at their top.

## Polymorph S1

DFT's static cell, in P-1, has a = 6.436, b = 6.795 and c = 9.265 Å, with α = 108.0°, β = 95.4° and γ = 95.7°. No thermal expansion could be calculated for it, so that cell is used, and a warm sample's lines would shift.

### Thermal motion

An atom of mass m has U = Σ E·e·e*/(m·ω²), averaged over the mesh's wave vectors and summed over the branches, where E is a mode's energy with its zero-point part and e the atom's part of its eigenvector. These come from the learned potential's harmonic phonons, on a mesh of 12×12×8. A finite mesh misses a little of the longest waves' motion. At 300 K the distinct sites have the following, in Å², with B = 8π²U for the mean.

| Element and Wyckoff letter | x | y | z | Least U | Middle | Greatest | Mean U | B |
| --- | --- | --- | --- | --- | --- | --- | --- | --- |
| Cl i | 0.8878 | 0.8396 | 0.1011 | 0.0152 | 0.0189 | 0.0328 | 0.0223 | 1.76 |
| Cl i | 0.8051 | 0.1490 | 0.4382 | 0.0158 | 0.0171 | 0.0262 | 0.0197 | 1.56 |
| Cl i | 0.3884 | 0.0254 | 0.1831 | 0.0155 | 0.0191 | 0.0252 | 0.0199 | 1.57 |
| Cl i | 0.7044 | 0.6732 | 0.4799 | 0.0148 | 0.0195 | 0.0280 | 0.0208 | 1.64 |
| Cl i | 0.3314 | 0.5500 | 0.1972 | 0.0157 | 0.0263 | 0.0361 | 0.0261 | 2.06 |
| Pd i | 0.4456 | 0.1474 | 0.6702 | 0.0135 | 0.0152 | 0.0186 | 0.0157 | 1.24 |
| Pd i | 0.0930 | 0.0816 | 0.3081 | 0.0129 | 0.0155 | 0.0165 | 0.0149 | 1.18 |
| Tl i | 0.7995 | 0.3752 | 0.1296 | 0.0264 | 0.0357 | 0.0477 | 0.0366 | 2.89 |

| T (K) | Mean U of Cl | Mean U of Pd | Mean U of Tl |
| --- | --- | --- | --- |
| 0 | 0.0035 | 0.0017 | 0.0025 |
| 100 | 0.0081 | 0.0054 | 0.0124 |
| 200 | 0.0148 | 0.0103 | 0.0245 |
| 300 | 0.0218 | 0.0153 | 0.0366 |
| 400 | 0.0288 | 0.0204 | 0.0488 |
| 600 | 0.0430 | 0.0305 | 0.0731 |
| 900 | 0.0643 | 0.0457 | 0.1096 |

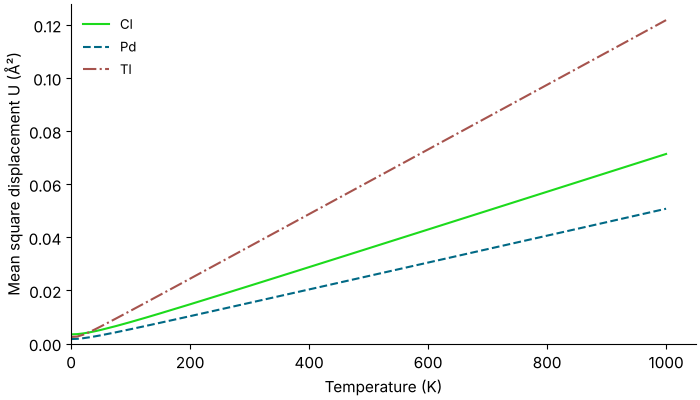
The harmonic mean square displacement along one direction in S1, averaged over directions and over each element's atoms. What remains at 0 K is zero-point motion.

### The strongest X-ray line, worked through

For 1 1 −1, d = 4.3549 Å, so 2θ = 20.38° and sin θ/λ = 0.1148 per Å. Each element's sum is over its atoms in the calculated cell of 16, and holds their phases and thermal factors.

| Element | f (electrons) | Sum, real part | Imaginary part |
| --- | --- | --- | --- |
| Cl | 14.77 | −2.303 | 0.000 |
| Pd | 42.39 | 3.058 | 0.000 |
| Tl | 75.72 | 1.845 | 0.000 |

Adding f times each sum gives |F| = 235.3 electrons. The line's strength is |F|² times the number of equivalent reflections, 2, times the Lorentz and polarisation factor (1 + cos²2θ)/(sin²θ·cos θ) = 61.0. Neutrons have the same form without the factor 1 + cos²2θ.

### Lines

From 2θ = 3.1° to 70°, 244 distinct reflections reach 1% of the strongest for X-rays or for neutrons. These are the 150 strongest. Reflections that overlap are listed apart.

| h k l | d (Å) | 2θ (°) | Equivalents | X-ray F (electrons) | X-ray strength (strongest = 100) | Neutron F (fm) | Neutron strength (strongest = 100) |
| --- | --- | --- | --- | --- | --- | --- | --- |
| 0 0 1 | 8.7338 | 10.12 | 2 | 20.8 | 3.3 | 5.1 | 3.5 |
| 0 1 0 | 6.4029 | 13.82 | 2 | 42.0 | 7.1 | 18.2 | 23.7 |
| 0 1 −1 | 6.2011 | 14.27 | 2 | 69.9 | 18.3 | 9.7 | 6.3 |
| 1 0 −1 | 5.4914 | 16.13 | 2 | 20.8 | 1.3 | 8.4 | 3.7 |
| 1 −1 0 | 4.8487 | 18.28 | 2 | 45.8 | 4.7 | 10.2 | 4.3 |
| 1 0 1 | 4.8398 | 18.32 | 2 | 114.1 | 29.3 | 6.2 | 1.5 |
| 1 −1 1 | 4.5215 | 19.62 | 2 | 78.3 | 12.0 | 1.2 | 0.0 |
| 0 1 1 | 4.5176 | 19.64 | 2 | 151.2 | 44.6 | 4.5 | 0.7 |
| 0 0 2 | 4.3669 | 20.32 | 2 | 100.3 | 18.3 | 6.0 | 1.2 |
| 1 1 −1 | 4.3549 | 20.38 | 2 | 235.3 | 100.0 | 12.2 | 4.9 |
| 0 1 −2 | 4.3098 | 20.59 | 2 | 27.8 | 1.4 | 13.4 | 5.8 |
| −1 1 1 | 4.0039 | 22.18 | 2 | 127.2 | 24.5 | 20.3 | 11.6 |
| 1 0 −2 | 3.8426 | 23.13 | 2 | 89.5 | 11.1 | 25.5 | 16.9 |
| 1 1 −2 | 3.6322 | 24.49 | 2 | 18.4 | 0.4 | 14.8 | 5.1 |
| 1 −1 2 | 3.5026 | 25.41 | 2 | 153.2 | 26.7 | 15.8 | 5.4 |
| 1 1 1 | 3.4249 | 26.00 | 2 | 120.5 | 15.8 | 10.6 | 2.3 |
| 1 0 2 | 3.3945 | 26.23 | 2 | 119.0 | 15.1 | 11.0 | 2.5 |
| 0 2 −1 | 3.3771 | 26.37 | 2 | 56.2 | 3.3 | 22.6 | 10.3 |
| 2 0 0 | 3.1740 | 28.09 | 2 | 63.0 | 3.7 | 32.7 | 19.2 |
| 0 1 2 | 3.1650 | 28.17 | 2 | 154.7 | 21.9 | 0.8 | 0.0 |
| 2 0 −1 | 3.1182 | 28.60 | 2 | 83.8 | 6.2 | 21.8 | 8.2 |
| 1 −2 1 | 3.1020 | 28.76 | 2 | 77.1 | 5.2 | 1.4 | 0.0 |
| 0 2 −2 | 3.1006 | 28.77 | 2 | 216.9 | 41.2 | 76.5 | 100.0 |
| 0 1 −3 | 3.0444 | 29.31 | 2 | 215.0 | 38.9 | 22.6 | 8.4 |
| −1 1 2 | 3.0367 | 29.39 | 2 | 130.0 | 14.1 | 45.3 | 33.7 |
| 1 −2 0 | 3.0284 | 29.47 | 2 | 195.7 | 31.9 | 0.1 | 0.0 |
| 2 −1 0 | 3.0109 | 29.65 | 2 | 94.0 | 7.3 | 22.2 | 8.0 |
| 0 0 3 | 2.9113 | 30.69 | 2 | 43.3 | 1.4 | 53.6 | 43.5 |
| 1 2 −1 | 2.8738 | 31.10 | 2 | 31.1 | 0.7 | 35.4 | 18.5 |
| 2 −1 1 | 2.8694 | 31.14 | 2 | 143.4 | 15.2 | 17.4 | 4.5 |
| 2 0 1 | 2.8641 | 31.20 | 2 | 63.1 | 2.9 | 49.9 | 36.5 |
| 1 −2 2 | 2.8282 | 31.61 | 2 | 262.9 | 49.4 | 81.7 | 95.6 |
| −2 1 1 | 2.8240 | 31.66 | 2 | 229.7 | 37.6 | 52.2 | 38.9 |
| 1 0 −3 | 2.7895 | 32.06 | 2 | 179.1 | 22.3 | 45.9 | 29.4 |
| 2 1 −1 | 2.7833 | 32.13 | 2 | 44.7 | 1.4 | 24.1 | 8.1 |
| 2 0 −2 | 2.7457 | 32.59 | 2 | 275.1 | 50.7 | 82.4 | 91.8 |
| 1 2 −2 | 2.7456 | 32.59 | 2 | 86.5 | 5.0 | 19.4 | 5.1 |
| 0 2 1 | 2.7351 | 32.72 | 2 | 101.7 | 6.9 | 18.4 | 4.5 |
| 1 2 0 | 2.7143 | 32.97 | 2 | 150.1 | 14.7 | 33.9 | 15.3 |
| 2 1 0 | 2.7017 | 33.13 | 2 | 202.7 | 26.6 | 38.4 | 19.3 |
| 1 −1 3 | 2.6695 | 33.54 | 2 | 78.9 | 3.9 | 4.4 | 0.2 |
| −1 2 1 | 2.6690 | 33.55 | 2 | 79.2 | 3.9 | 65.8 | 55.5 |
| 0 2 −3 | 2.6120 | 34.30 | 2 | 111.3 | 7.4 | 27.4 | 9.2 |
| 2 1 −2 | 2.6048 | 34.40 | 2 | 91.0 | 4.9 | 12.4 | 1.9 |
| 1 0 3 | 2.5230 | 35.55 | 2 | 128.4 | 9.1 | 69.6 | 55.9 |
| 2 −1 2 | 2.5093 | 35.75 | 2 | 81.1 | 3.6 | 15.8 | 2.9 |
| −2 1 2 | 2.4494 | 36.66 | 2 | 45.8 | 1.1 | 36.4 | 14.4 |
| 2 −2 1 | 2.4269 | 37.01 | 2 | 83.1 | 3.5 | 13.3 | 1.9 |
| 2 −2 0 | 2.4243 | 37.05 | 2 | 88.6 | 4.0 | 16.2 | 2.8 |
| 2 0 2 | 2.4199 | 37.12 | 2 | 123.4 | 7.7 | 30.1 | 9.6 |
| 1 2 1 | 2.3796 | 37.77 | 2 | 258.3 | 32.4 | 95.7 | 94.4 |
| 0 1 3 | 2.3778 | 37.80 | 2 | 121.5 | 7.1 | 21.5 | 4.8 |
| −1 1 3 | 2.3523 | 38.23 | 2 | 148.3 | 10.4 | 10.6 | 1.1 |
| 0 1 −4 | 2.3053 | 39.04 | 2 | 7.9 | 0.0 | 27.9 | 7.6 |
| 2 0 −3 | 2.3023 | 39.09 | 2 | 89.5 | 3.6 | 23.2 | 5.2 |
| 2 1 −3 | 2.2827 | 39.44 | 2 | 129.1 | 7.3 | 55.5 | 29.3 |
| 2 −2 2 | 2.2608 | 39.84 | 2 | 167.8 | 12.1 | 65.3 | 40.0 |
| −1 2 2 | 2.2477 | 40.08 | 2 | 49.2 | 1.0 | 21.1 | 4.1 |
| 0 3 −1 | 2.2465 | 40.11 | 2 | 166.8 | 11.8 | 9.3 | 0.8 |
| 2 2 −1 | 2.2134 | 40.73 | 2 | 48.7 | 1.0 | 55.6 | 27.8 |
| 0 0 4 | 2.1834 | 41.32 | 2 | 132.7 | 7.0 | 15.5 | 2.1 |
| 2 2 −2 | 2.1774 | 41.44 | 2 | 117.9 | 5.5 | 10.8 | 1.0 |
| 0 2 −4 | 2.1549 | 41.89 | 2 | 32.6 | 0.4 | 45.0 | 17.4 |
| 3 0 0 | 2.1160 | 42.70 | 2 | 116.1 | 5.0 | 4.6 | 0.2 |
| 1 −3 0 | 2.1113 | 42.80 | 2 | 1.0 | 0.0 | 32.9 | 8.9 |
| 1 −1 4 | 2.1065 | 42.90 | 2 | 153.4 | 8.6 | 9.8 | 0.8 |
| 3 −1 0 | 2.0956 | 43.13 | 2 | 137.2 | 6.8 | 7.8 | 0.5 |
| 1 2 −4 | 2.0652 | 43.80 | 2 | 229.3 | 18.3 | 31.2 | 7.7 |
| −3 1 1 | 2.0497 | 44.15 | 2 | 115.5 | 4.6 | 48.3 | 18.2 |
| 1 3 −1 | 2.0489 | 44.17 | 2 | 109.2 | 4.1 | 19.1 | 2.9 |
| 1 3 −2 | 2.0485 | 44.18 | 2 | 135.3 | 6.3 | 26.4 | 5.4 |
| 1 2 2 | 2.0257 | 44.70 | 2 | 197.3 | 13.0 | 73.9 | 41.8 |
| 2 0 3 | 2.0168 | 44.91 | 2 | 242.6 | 19.4 | 64.3 | 31.4 |
| 2 −2 3 | 2.0091 | 45.09 | 2 | 20.7 | 0.1 | 33.1 | 8.2 |
| −2 2 2 | 2.0020 | 45.26 | 2 | 141.4 | 6.5 | 14.5 | 1.6 |
| 1 −3 3 | 1.9876 | 45.61 | 2 | 176.5 | 9.9 | 31.3 | 7.2 |
| −1 3 1 | 1.9347 | 46.93 | 2 | 181.1 | 9.8 | 17.1 | 2.1 |
| 3 1 0 | 1.9326 | 46.98 | 2 | 131.4 | 5.1 | 55.7 | 21.8 |
| 2 0 −4 | 1.9213 | 47.27 | 2 | 182.6 | 9.8 | 36.5 | 9.3 |
| −3 1 2 | 1.9084 | 47.61 | 2 | 35.0 | 0.4 | 26.4 | 4.8 |
| −1 1 4 | 1.8925 | 48.04 | 2 | 79.0 | 1.8 | 27.5 | 5.1 |
| 3 −2 0 | 1.8869 | 48.19 | 2 | 104.6 | 3.1 | 67.0 | 30.1 |
| −1 2 3 | 1.8841 | 48.27 | 2 | 73.0 | 1.5 | 38.4 | 9.9 |
| 3 0 −3 | 1.8305 | 49.77 | 2 | 7.8 | 0.0 | 27.2 | 4.7 |
| 1 1 −5 | 1.8187 | 50.12 | 2 | 124.3 | 4.0 | 5.0 | 0.2 |
| 2 2 −4 | 1.8161 | 50.19 | 2 | 102.4 | 2.7 | 68.1 | 29.1 |
| 3 1 −3 | 1.8008 | 50.65 | 2 | 190.2 | 9.1 | 31.3 | 6.1 |
| 0 2 −5 | 1.7950 | 50.82 | 2 | 156.5 | 6.1 | 73.4 | 33.1 |
| 2 −1 4 | 1.7897 | 50.99 | 2 | 107.5 | 2.9 | 34.1 | 7.1 |
| 1 3 1 | 1.7769 | 51.38 | 2 | 20.5 | 0.1 | 24.2 | 3.5 |
| 2 −3 3 | 1.7626 | 51.83 | 2 | 9.0 | 0.0 | 29.9 | 5.3 |
| 0 0 5 | 1.7468 | 52.33 | 2 | 145.6 | 4.9 | 19.4 | 2.2 |
| 1 0 −5 | 1.7441 | 52.42 | 2 | 4.5 | 0.0 | 48.9 | 14.0 |
| 1 −1 5 | 1.7236 | 53.09 | 2 | 25.4 | 0.1 | 27.0 | 4.2 |
| 3 2 −1 | 1.7232 | 53.11 | 2 | 232.9 | 12.2 | 75.3 | 32.5 |
| 1 2 3 | 1.7226 | 53.12 | 2 | 126.8 | 3.6 | 30.1 | 5.2 |
| 1 −2 5 | 1.7009 | 53.86 | 2 | 149.4 | 4.9 | 30.6 | 5.2 |
| 2 0 4 | 1.6973 | 53.98 | 2 | 78.7 | 1.3 | 53.4 | 15.9 |
| −3 2 2 | 1.6886 | 54.28 | 2 | 155.3 | 5.2 | 30.2 | 5.0 |
| 0 4 −1 | 1.6727 | 54.84 | 2 | 82.7 | 1.4 | 53.2 | 15.4 |
| 1 −4 1 | 1.6660 | 55.08 | 2 | 151.6 | 4.8 | 74.1 | 29.7 |
| 3 1 2 | 1.6401 | 56.03 | 2 | 145.2 | 4.2 | 6.8 | 0.2 |
| 3 −2 3 | 1.6379 | 56.11 | 2 | 154.4 | 4.7 | 5.8 | 0.2 |
| 3 −3 1 | 1.6314 | 56.35 | 2 | 200.4 | 7.9 | 71.2 | 26.4 |
| 3 −3 0 | 1.6162 | 56.93 | 2 | 127.9 | 3.1 | 61.3 | 19.2 |
| 2 −3 4 | 1.6040 | 57.40 | 2 | 140.8 | 3.7 | 14.3 | 1.0 |
| 0 4 0 | 1.6007 | 57.53 | 2 | 174.0 | 5.7 | 38.5 | 7.5 |
| 4 0 −1 | 1.5990 | 57.60 | 2 | 151.3 | 4.3 | 7.6 | 0.3 |
| −1 2 4 | 1.5978 | 57.65 | 2 | 201.3 | 7.6 | 63.7 | 20.4 |
| 4 0 0 | 1.5870 | 58.08 | 2 | 28.2 | 0.1 | 30.2 | 4.5 |
| 0 2 4 | 1.5825 | 58.25 | 2 | 42.9 | 0.3 | 44.8 | 9.9 |
| −4 1 1 | 1.5805 | 58.34 | 2 | 24.5 | 0.1 | 38.1 | 7.2 |
| −1 1 5 | 1.5734 | 58.63 | 2 | 38.3 | 0.3 | 51.9 | 13.2 |
| 1 4 −1 | 1.5730 | 58.64 | 2 | 73.5 | 1.0 | 33.6 | 5.5 |
| 1 4 −3 | 1.5665 | 58.91 | 2 | 145.3 | 3.8 | 84.6 | 34.8 |
| 0 4 −4 | 1.5503 | 59.59 | 2 | 177.6 | 5.5 | 31.3 | 4.7 |
| −3 1 4 | 1.5316 | 60.39 | 2 | 159.4 | 4.3 | 81.7 | 31.2 |
| 4 0 1 | 1.5264 | 60.62 | 2 | 149.4 | 3.7 | 60.1 | 16.8 |
| 1 1 −6 | 1.5245 | 60.70 | 2 | 166.3 | 4.6 | 47.2 | 10.3 |
| 2 −2 5 | 1.5240 | 60.72 | 2 | 149.1 | 3.7 | 81.4 | 30.8 |
| −1 3 3 | 1.5223 | 60.79 | 2 | 122.7 | 2.5 | 62.1 | 17.9 |
| 0 2 −6 | 1.5222 | 60.80 | 2 | 78.2 | 1.0 | 27.0 | 3.4 |
| 1 −4 4 | 1.5192 | 60.93 | 2 | 106.7 | 1.9 | 78.3 | 28.3 |
| 4 1 −2 | 1.5085 | 61.41 | 2 | 84.2 | 1.2 | 44.9 | 9.2 |
| 0 3 3 | 1.5059 | 61.53 | 2 | 128.5 | 2.7 | 35.5 | 5.7 |
| 1 4 0 | 1.5045 | 61.59 | 2 | 75.6 | 0.9 | 60.8 | 16.8 |
| −2 1 5 | 1.4942 | 62.06 | 2 | 176.8 | 5.0 | 36.4 | 6.0 |
| 4 1 0 | 1.4938 | 62.08 | 2 | 113.8 | 2.1 | 54.7 | 13.4 |
| 1 2 4 | 1.4800 | 62.73 | 2 | 27.8 | 0.1 | 44.9 | 8.9 |
| 3 3 −2 | 1.4780 | 62.82 | 2 | 35.9 | 0.2 | 49.1 | 10.6 |
| 4 −1 2 | 1.4707 | 63.17 | 2 | 218.6 | 7.3 | 90.8 | 36.1 |
| 1 1 5 | 1.4666 | 63.37 | 2 | 89.9 | 1.2 | 30.5 | 4.1 |
| 2 3 −5 | 1.4642 | 63.49 | 2 | 200.8 | 6.1 | 67.2 | 19.6 |
| −2 3 3 | 1.4561 | 63.88 | 2 | 111.9 | 1.9 | 47.4 | 9.7 |
| 4 1 −3 | 1.4518 | 64.09 | 2 | 79.8 | 0.9 | 60.6 | 15.8 |
| −3 3 2 | 1.4500 | 64.18 | 2 | 40.0 | 0.2 | 43.6 | 8.1 |
| 3 0 −5 | 1.4440 | 64.48 | 2 | 67.1 | 0.7 | 31.2 | 4.1 |
| 2 1 −6 | 1.4392 | 64.72 | 2 | 71.9 | 0.7 | 45.7 | 8.8 |
| −2 4 1 | 1.4348 | 64.94 | 2 | 30.6 | 0.1 | 39.4 | 6.5 |
| 4 0 2 | 1.4321 | 65.08 | 2 | 42.9 | 0.3 | 34.7 | 5.0 |
| 3 2 2 | 1.4315 | 65.11 | 2 | 31.9 | 0.1 | 63.5 | 16.9 |
| 3 0 4 | 1.4282 | 65.28 | 2 | 113.1 | 1.8 | 64.1 | 17.1 |
| 4 2 −2 | 1.3917 | 67.22 | 2 | 34.4 | 0.2 | 29.1 | 3.4 |
| 3 3 −4 | 1.3900 | 67.31 | 2 | 115.6 | 1.8 | 28.8 | 3.3 |
| 3 −4 2 | 1.3833 | 67.68 | 2 | 3.9 | 0.0 | 33.2 | 4.4 |
| 1 0 6 | 1.3797 | 67.88 | 2 | 137.1 | 2.5 | 85.0 | 28.6 |
| 0 4 2 | 1.3676 | 68.56 | 2 | 34.0 | 0.1 | 47.2 | 8.7 |
| 2 4 0 | 1.3572 | 69.16 | 2 | 6.3 | 0.0 | 37.8 | 5.5 |
| 4 −2 3 | 1.3516 | 69.49 | 2 | 58.0 | 0.4 | 44.5 | 7.6 |
| 1 −5 2 | 1.3505 | 69.55 | 2 | 82.2 | 0.8 | 35.1 | 4.7 |

## Limits

As a test, six supercells were drawn from the harmonic phonons' own distribution of displacements, with zero-point motion. This is the rms force that the harmonic constants miss in them, as a share of the whole, at the first of 100, 300 and 600 K where it passes 40%. The test's supercell is smaller than the phonons', and has harmonic constants of its own. A large share need not shift an element's mean frequency much.

| T (K) | All atoms of S1 | Cl | Pd | Tl |
| --- | --- | --- | --- | --- |
| 300 | 23% | 24% | 20% | 48% |

Texture, absorption, anomalous scattering and diffuse scattering are left out. No thermal expansion could be calculated for S1, so its cell is the static one, and a warm sample's lines would shift. For Tl in S1 48% of the rms force isn't harmonic at 300 K, so that element's motion is rough from there. No separate long-range electric term is added to the phonons, so the splitting of longitudinal from transverse optical modes is missing at Γ and rough near it.
